# The statistical mechanics of Lu6GeAu

Lu6GeAu is treated as an alloy, with no charges. This works out the orderings within each of its polymorphs, which polymorph is lowest at each temperature, and whether it would split into other compounds. These energies come from a learned interatomic potential, not from DFT, and are for static structures at zero pressure. Heights are in meV per atom above the lowest state that the search found. A structure is given by its space group, its conventional cell in Å and degrees, and one atom of each site, with its Wyckoff position and fractional coordinates. Wave vectors and meshes refer to the primitive cell that was calculated, which isn't always the one printed. An atom's neighbours are those within 1.2 times the distance of its nearest, with each distance scaled by the two atoms' covalent radii, and any within the sum of those radii.

## Exchanges

The energy in eV to exchange two atoms and relax, from the cheapest to the dearest exchange tried:
In S1, in a cell of 64 atoms: Ge with Lu, 1.64 to 3.63; Ge with Au, 0.14 to 0.26; Lu with Au, 1.73 to 3.16.
In S29, in a cell of 48 atoms: Ge with Lu, 1.83 to 3.15; Ge with Au, 0.00 to 0.30; Lu with Au, 1.10 to 2.61.
In S37, in a cell of 32 atoms: Ge with Lu, 2.18 to 3.22; Ge with Au, 0.19 to 0.20; Lu with Au, 1.54 to 2.58.

## Framework F1

Framework F1 was taken from state S1. In its cell of 64 atoms, Ge and Au share sites, which gives 12870 arrangements. With the shared sites taken as alike it has space group Pnma, and 32 symmetry operations map the cell on itself. Symmetry leaves 457 distinct ones, and all were relaxed.

At 300 K, kT = 0.02585 eV. For F1, the 10 largest terms g exp(−ΔE/kT), with ΔE in eV for the cell of 64 atoms above its lowest ordering, and g the number of arrangements that an ordering stands for:
4 × exp(−0.0000/0.02585) = 4
16 × exp(−0.0452/0.02585) = 2.787
4 × exp(−0.0644/0.02585) = 0.3315
16 × exp(−0.1089/0.02585) = 0.2367
16 × exp(−0.1206/0.02585) = 0.1505
32 × exp(−0.1427/0.02585) = 0.1284
32 × exp(−0.1448/0.02585) = 0.1183
32 × exp(−0.1562/0.02585) = 0.07598
32 × exp(−0.1648/0.02585) = 0.05453
32 × exp(−0.1823/0.02585) = 0.02774
The other 447 orderings add 0.226.
Z = 8.136, so F = −kT ln Z = -0.0542 eV for the cell, or -0.85 meV/atom. The mean ΔE is 0.0368 eV, so S = ln Z + ⟨ΔE⟩/kT = 2.096 + 1.424 = 3.521 k for the cell, against ln 12870 = 9.462 k for a random arrangement.

At 900 K, kT = 0.07756 eV. For F1, the 10 largest terms g exp(−ΔE/kT), with ΔE in eV for the cell of 64 atoms above its lowest ordering, and g the number of arrangements that an ordering stands for:
16 × exp(−0.0452/0.07756) = 8.935
32 × exp(−0.1427/0.07756) = 5.085
32 × exp(−0.1448/0.07756) = 4.949
32 × exp(−0.1562/0.07756) = 4.269
4 × exp(−0.0000/0.07756) = 4
16 × exp(−0.1089/0.07756) = 3.928
32 × exp(−0.1648/0.07756) = 3.822
16 × exp(−0.1206/0.07756) = 3.377
32 × exp(−0.1823/0.07756) = 3.051
32 × exp(−0.1900/0.07756) = 2.764
The other 447 orderings add 128.1.
Z = 172.2, so F = −kT ln Z = -0.3993 eV for the cell, or -6.24 meV/atom. The mean ΔE is 0.2603 eV, so S = ln Z + ⟨ΔE⟩/kT = 5.149 + 3.356 = 8.505 k for the cell, against ln 12870 = 9.462 k for a random arrangement.

For F1 against temperature: the mean energy and the free energy of the arrangements (meV/atom above the lowest state, without vibrations), their entropy and heat capacity (k per atom), the lowest ordering's share, and the Warren–Cowley parameters of nearest shared sites (Ge-Au), which are negative where unlike neighbours are commoner than by chance. Where the atoms' sizes differ much, that shell can miss the longer bonds, and since the parameters are normalised by the overall composition they can then pass their usual bounds. An ordering's symmetry copies count as arrangements here. A random arrangement's entropy is 0.148 k per atom.
100 K: E 0.0, F -0.2, S 0.024, C 0.009, lowest 98%, α 0.23
200 K: E +0.2, F -0.5, S 0.038, C 0.031, lowest 75%, α 0.11
300 K: E +0.6, F -0.9, S 0.055, C 0.059, lowest 49%, α -0.01
450 K: E +1.6, F -1.8, S 0.086, C 0.088, lowest 22%, α -0.10
600 K: E +2.7, F -3.0, S 0.110, C 0.076, lowest 9.3%, α -0.11
750 K: E +3.5, F -4.6, S 0.125, C 0.053, lowest 4.3%, α -0.10
900 K: E +4.1, F -6.2, S 0.133, C 0.036, lowest 2.3%, α -0.09
1050 K: E +4.5, F -8.0, S 0.138, C 0.025, lowest 1.4%, α -0.08
1200 K: E +4.7, F -9.8, S 0.140, C 0.018, lowest 0.9%, α -0.07
1500 K: E +5.1, F -13.5, S 0.143, C 0.010, lowest 0.5%, α -0.07
1800 K: E +5.3, F -17.2, S 0.145, C 0.007, lowest 0.3%, α -0.06

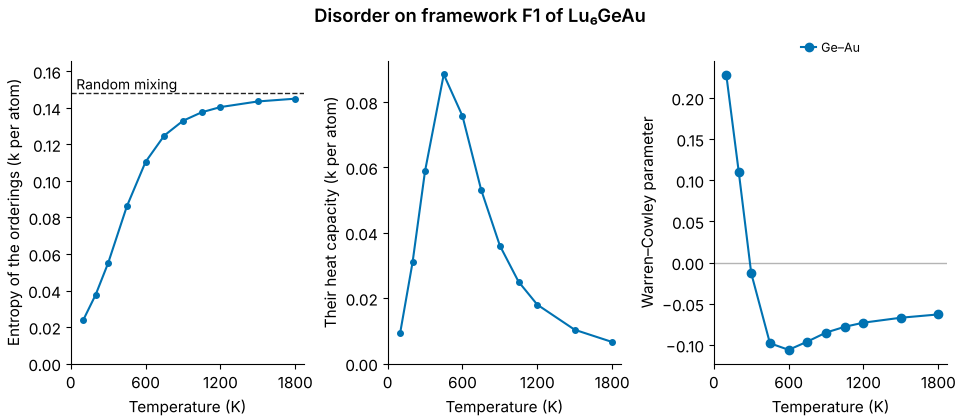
The orderings of framework F1 in equilibrium, without vibrations. Their entropy is 0.055 k per atom at 300 K and 0.133 at 900 K, against 0.148 for random mixing. A negative Warren–Cowley parameter means that unlike neighbours are commoner than by chance.

The lowest ordering of F1:
Pmc21; a 9.145, b 12.439, c 7.231, α 90.0, β 90.0, γ 90.0
Lu 4c 0.697 0.788 0.589
Lu 4c 0.306 0.298 0.548
Lu 2b 0.500 0.450 0.206
Lu 2a 0.000 0.671 0.750
Lu 4c 0.193 0.036 0.461
Lu 4c 0.800 0.548 0.412
Lu 2a 0.000 0.200 0.796
Lu 2b 0.500 0.081 0.747
Ge 2b 0.500 0.667 0.359
Ge 2a 0.000 0.412 0.614
Au 2a 0.000 0.896 0.672
Au 2b 0.500 0.139 0.367
Lu has 10 to 14 neighbours at 2.83–4.05 Å (uncounted ones from 3.25); Ge has 9 neighbours at 2.83–3.37 Å; Au has 8 neighbours at 2.84–3.16 Å.
Volume 25.71 Å³/atom. Energy 0.0 meV/atom.

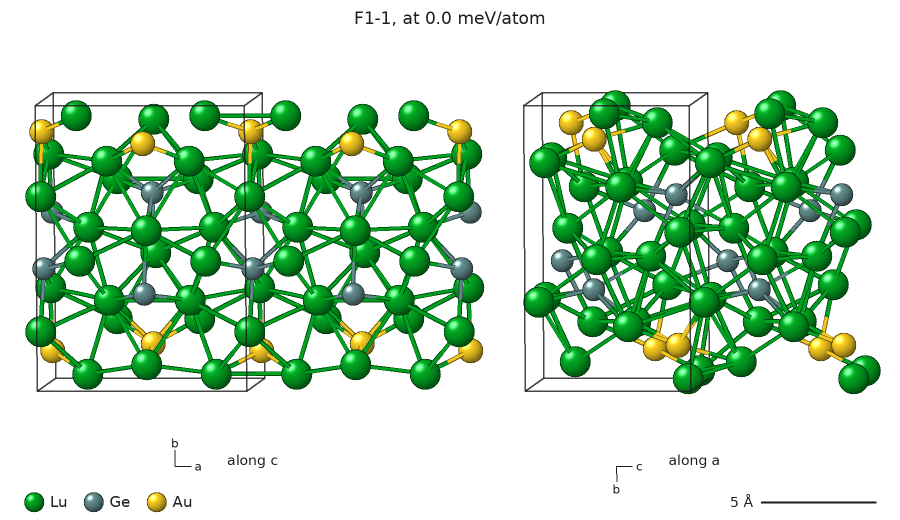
F1-1, at 0.0 meV/atom, seen along c (left) and along a (right), with its conventional cell outlined.

The special quasirandom structure of F1, relaxed:
P1; a 11.678, b 11.681, c 14.326, α 107.8, β 107.6, γ 103.9
Lu 0.338 0.042 0.789
Lu 0.264 0.582 0.296
Lu 0.794 0.487 0.219
Lu 0.239 0.536 0.703
Lu 0.081 0.579 0.456
Lu 0.724 0.721 0.683
Lu 0.379 0.885 0.552
Lu 0.295 0.296 0.316
Lu 0.147 0.341 0.041
Lu 0.083 0.886 0.549
Lu 0.390 0.583 0.543
Lu 0.838 0.641 0.040
Lu 0.852 0.046 0.958
Lu 0.283 0.087 0.448
Lu 0.580 0.785 0.459
Lu 0.556 0.366 0.965
Lu 0.533 0.836 0.784
Lu 0.072 0.767 0.299
Lu 0.989 0.291 0.212
Lu 0.035 0.735 0.706
Lu 0.483 0.490 0.189
Lu 0.151 0.654 0.073
Lu 0.550 0.546 0.802
Lu 0.340 0.846 0.924
Lu 0.843 0.535 0.793
Lu 0.773 0.069 0.290
Lu 0.297 0.997 0.205
Lu 0.724 0.031 0.701
Lu 0.578 0.078 0.446
Lu 0.217 0.219 0.677
Lu 0.905 0.398 0.567
Lu 0.786 0.787 0.332
Lu 0.646 0.839 0.034
Lu 0.589 0.388 0.545
Lu 0.887 0.087 0.549
Lu 0.340 0.155 0.038
Lu 0.362 0.564 0.963
Lu 0.790 0.588 0.465
Lu 0.093 0.282 0.453
Lu 0.054 0.852 0.958
Lu 0.040 0.344 0.795
Lu 0.579 0.271 0.290
Lu 0.492 0.799 0.212
Lu 0.532 0.226 0.700
Lu 0.992 0.985 0.193
Lu 0.653 0.154 0.069
Lu 0.047 0.050 0.803
Lu 0.831 0.328 0.923
Ge 0.120 0.119 0.094
Ge 0.265 0.770 0.668
Ge 0.342 0.852 0.334
Ge 0.360 0.354 0.589
Ge 0.120 0.618 0.853
Ge 0.769 0.265 0.664
Ge 0.012 0.010 0.408
Ge 0.852 0.858 0.589
Au 0.783 0.774 0.902
Au 0.995 0.498 0.143
Au 0.609 0.109 0.853
Au 0.519 0.516 0.401
Au 0.281 0.290 0.902
Au 0.506 0.004 0.144
Au 0.632 0.637 0.109
Au 0.851 0.342 0.346
Lu has 10 to 14 neighbours at 2.80–4.13 Å (uncounted ones from 3.27); Ge has 8 or 9 neighbours at 2.84–3.38 Å; Au has 8 neighbours at 2.80–3.30 Å.
Volume 25.76 Å³/atom. Energy +5.1 meV/atom.

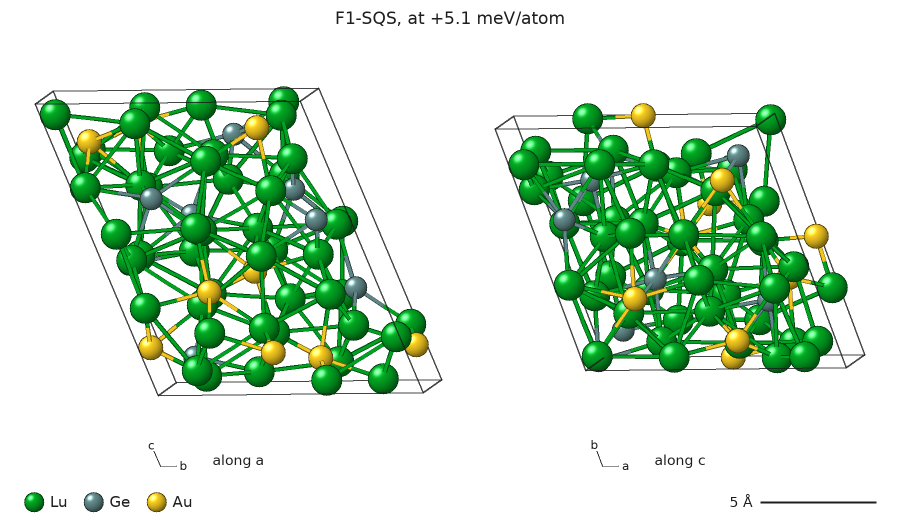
F1-SQS, at +5.1 meV/atom, seen along a (left) and along c (right), with its conventional cell outlined.

## Framework F2

Framework F2 was taken from state S29. In its cell of 48 atoms, Ge and Au share sites, which gives 924 arrangements. With the shared sites taken as alike it has space group Cmcm, and 24 symmetry operations map the cell on itself. Symmetry leaves 50 distinct ones, and all were relaxed.

At 300 K, kT = 0.02585 eV. For F2, the 10 largest terms g exp(−ΔE/kT), with ΔE in eV for the cell of 48 atoms above its lowest ordering, and g the number of arrangements that an ordering stands for:
24 × exp(−0.0110/0.02585) = 15.69
12 × exp(−0.0000/0.02585) = 12
12 × exp(−0.0022/0.02585) = 11.04
12 × exp(−0.0033/0.02585) = 10.56
12 × exp(−0.0234/0.02585) = 4.849
12 × exp(−0.0322/0.02585) = 3.452
2 × exp(−0.0876/0.02585) = 0.06764
4 × exp(−0.1381/0.02585) = 0.01915
24 × exp(−0.2074/0.02585) = 0.007883
24 × exp(−0.2093/0.02585) = 0.007319
The other 40 orderings add 0.03543.
Z = 57.72, so F = −kT ln Z = -0.1048 eV for the cell, or -2.18 meV/atom. The mean ΔE is 0.0083 eV, so S = ln Z + ⟨ΔE⟩/kT = 4.056 + 0.319 = 4.375 k for the cell, against ln 924 = 6.828 k for a random arrangement.

At 900 K, kT = 0.07756 eV. For F2, the 10 largest terms g exp(−ΔE/kT), with ΔE in eV for the cell of 48 atoms above its lowest ordering, and g the number of arrangements that an ordering stands for:
24 × exp(−0.0110/0.07756) = 20.83
12 × exp(−0.0000/0.07756) = 12
12 × exp(−0.0022/0.07756) = 11.67
12 × exp(−0.0033/0.07756) = 11.5
12 × exp(−0.0234/0.07756) = 8.872
12 × exp(−0.0322/0.07756) = 7.922
24 × exp(−0.2074/0.07756) = 1.656
24 × exp(−0.2093/0.07756) = 1.615
24 × exp(−0.2228/0.07756) = 1.358
24 × exp(−0.2261/0.07756) = 1.3
The other 40 orderings add 22.44.
Z = 101.2, so F = −kT ln Z = -0.3581 eV for the cell, or -7.46 meV/atom. The mean ΔE is 0.0775 eV, so S = ln Z + ⟨ΔE⟩/kT = 4.617 + 0.999 = 5.616 k for the cell, against ln 924 = 6.828 k for a random arrangement.

For F2 against temperature: the mean energy and the free energy of the arrangements (meV/atom above the lowest state, without vibrations), their entropy and heat capacity (k per atom), the lowest ordering's share, and the Warren–Cowley parameters of nearest shared sites (Ge-Au), which are negative where unlike neighbours are commoner than by chance. Where the atoms' sizes differ much, that shell can miss the longer bonds, and since the parameters are normalised by the overall composition they can then pass their usual bounds. An ordering's symmetry copies count as arrangements here. A random arrangement's entropy is 0.142 k per atom.
100 K: E +4.1, F +3.3, S 0.085, C 0.008, lowest 32%, α -0.33
200 K: E +4.1, F +2.6, S 0.089, C 0.005, lowest 24%, α -0.32
300 K: E +4.2, F +1.8, S 0.091, C 0.004, lowest 21%, α -0.31
450 K: E +4.3, F +0.6, S 0.094, C 0.014, lowest 18%, α -0.29
600 K: E +4.6, F -0.6, S 0.101, C 0.031, lowest 16%, α -0.27
750 K: E +5.1, F -2.0, S 0.109, C 0.042, lowest 14%, α -0.23
900 K: E +5.6, F -3.5, S 0.117, C 0.042, lowest 12%, α -0.20
1050 K: E +6.1, F -5.0, S 0.123, C 0.037, lowest 10%, α -0.17
1200 K: E +6.6, F -6.6, S 0.128, C 0.031, lowest 8.6%, α -0.15
1500 K: E +7.2, F -10.0, S 0.134, C 0.020, lowest 6.6%, α -0.12
1800 K: E +7.7, F -13.5, S 0.137, C 0.014, lowest 5.3%, α -0.11

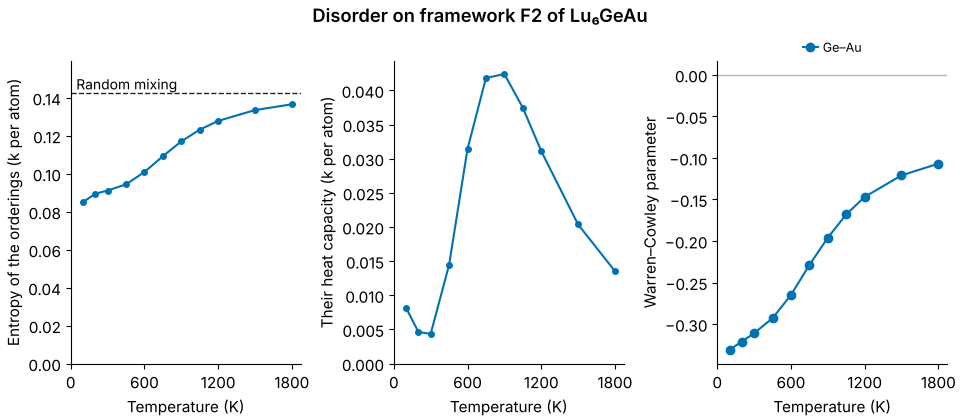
The orderings of framework F2 in equilibrium, without vibrations. Their entropy is 0.091 k per atom at 300 K and 0.117 at 900 K, against 0.142 for random mixing. A negative Warren–Cowley parameter means that unlike neighbours are commoner than by chance.

The lowest ordering of F2:
C2; a 18.237, b 12.063, c 11.310, α 90.0, β 101.8, γ 90.0
Lu 4c 0.505 0.948 0.669
Lu 4c 0.254 0.802 0.919
Lu 4c 0.594 0.227 0.716
Lu 4c 0.346 0.020 0.466
Lu 4c 0.654 0.513 0.406
Lu 4c 0.905 0.733 0.657
Lu 2a 0.500 0.903 0.000
Lu 4c 0.250 0.848 0.247
Lu 4c 0.600 0.752 0.532
Lu 4c 0.350 0.995 0.782
Lu 4c 0.650 0.497 0.716
Lu 4c 0.245 0.800 0.582
Lu 4c 0.593 0.736 0.843
Lu 4c 0.405 0.726 0.784
Lu 4c 0.005 0.949 0.170
Lu 4c 0.845 0.024 0.969
Lu 4c 0.655 0.016 0.908
Lu 2b 0.000 0.904 0.500
Lu 4c 0.598 0.255 0.031
Ge 2a 0.500 0.637 0.000
Ge 4c 0.750 0.640 0.608
Ge 4c 0.750 0.612 0.250
Ge 2b 0.500 0.136 0.500
Au 4c 0.499 0.113 0.862
Au 4c 0.501 0.613 0.639
Au 4c 0.750 0.138 0.114
Lu has 13 or 14 neighbours at 2.90–3.91 Å; Ge has 8 or 9 neighbours at 2.90–3.23 Å (uncounted ones from 3.14, among them Au); Au has 8 neighbours at 2.90–3.08 Å (uncounted ones from 3.12, among them Ge/Au).
Volume 25.37 Å³/atom. Energy +4.0 meV/atom.

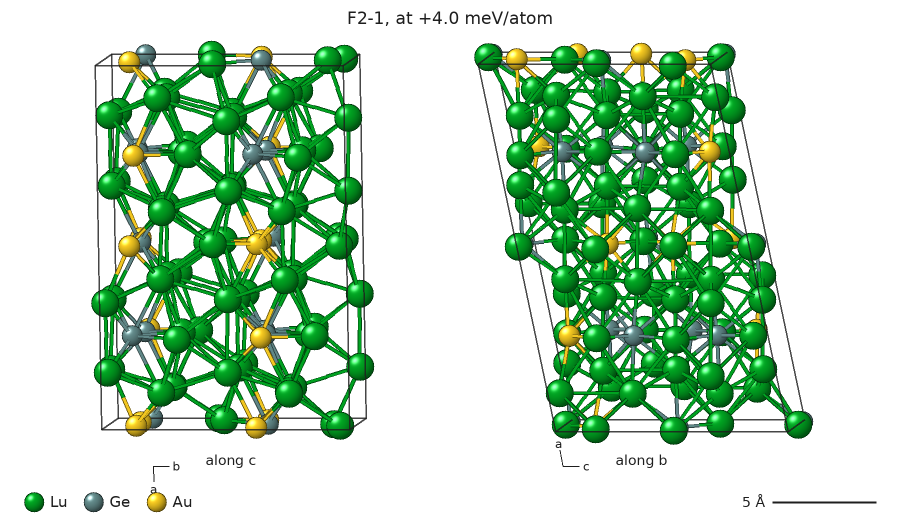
F2-1, at +4.0 meV/atom, seen along c (left) and along b (right), with its conventional cell outlined.

The special quasirandom structure of F2, relaxed:
C2; a 18.312, b 11.958, c 11.430, α 90.0, β 101.9, γ 90.0
Lu 2a 0.000 0.675 0.000
Lu 4c 0.249 0.563 0.752
Lu 4c 0.903 0.993 0.969
Lu 4c 0.154 0.762 0.215
Lu 4c 0.846 0.264 0.280
Lu 4c 0.998 0.683 0.667
Lu 4c 0.251 0.565 0.414
Lu 4c 0.905 0.486 0.135
Lu 4c 0.151 0.758 0.884
Lu 4c 0.847 0.260 0.948
Lu 4c 0.097 0.486 0.198
Lu 4c 0.249 0.570 0.083
Lu 2b 0.500 0.690 0.500
Lu 4c 0.903 0.487 0.468
Lu 4c 0.500 0.691 0.167
Lu 4c 0.904 0.988 0.637
Lu 4c 0.655 0.761 0.382
Lu 4c 0.847 0.762 0.446
Lu 4c 0.595 0.490 0.702
Ge 4c 0.999 0.373 0.665
Ge 2a 0.000 0.373 0.000
Ge 4c 0.750 0.378 0.418
Ge 2b 0.000 0.871 0.500
Au 4c 0.750 0.375 0.077
Au 4c 0.999 0.873 0.840
Au 4c 0.752 0.875 0.245
Lu has 12 to 14 neighbours at 2.89–4.08 Å (uncounted ones from 3.61); Ge has 8 neighbours at 2.89–3.07 Å; Au has 8 neighbours at 2.89–3.08 Å.
Volume 25.51 Å³/atom. Energy +10.4 meV/atom.

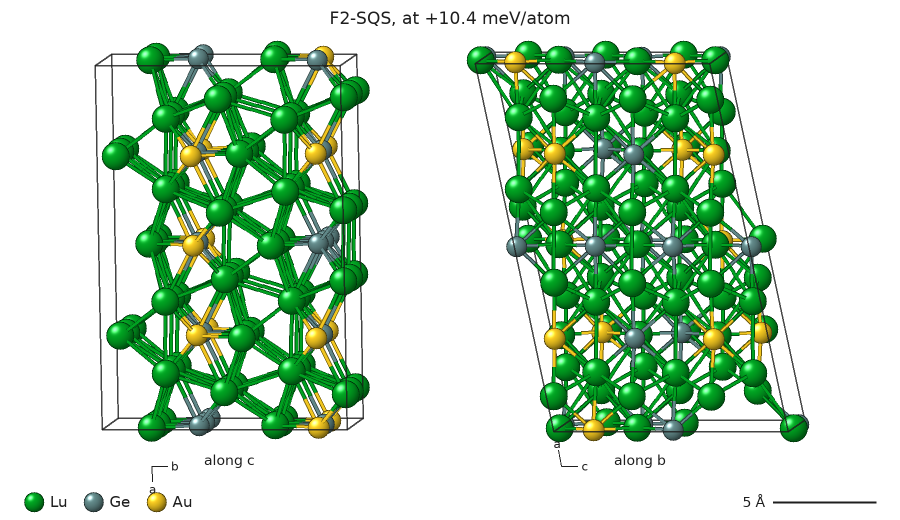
F2-SQS, at +10.4 meV/atom, seen along c (left) and along b (right), with its conventional cell outlined.

## Framework F3

Framework F3 was taken from state S37. In its cell of 32 atoms, Ge and Au share sites, which gives 70 arrangements. With the shared sites taken as alike it has space group C2, and 2 symmetry operations map the cell on itself. Symmetry leaves 38 distinct ones, and all were relaxed.

At 300 K, kT = 0.02585 eV. For F3, the 10 largest terms g exp(−ΔE/kT), with ΔE in eV for the cell of 32 atoms above its lowest ordering, and g the number of arrangements that an ordering stands for:
1 × exp(−0.0000/0.02585) = 1
1 × exp(−0.0004/0.02585) = 0.9853
2 × exp(−0.1938/0.02585) = 0.001109
2 × exp(−0.1994/0.02585) = 0.0008952
2 × exp(−0.2054/0.02585) = 0.0007076
2 × exp(−0.2077/0.02585) = 0.0006489
2 × exp(−0.2080/0.02585) = 0.0006401
2 × exp(−0.2132/0.02585) = 0.0005238
2 × exp(−0.2160/0.02585) = 0.0004709
2 × exp(−0.2194/0.02585) = 0.0004125
The other 28 orderings add 0.002695.
Z = 1.993, so F = −kT ln Z = -0.0178 eV for the cell, or -0.56 meV/atom. The mean ΔE is 0.0011 eV, so S = ln Z + ⟨ΔE⟩/kT = 0.690 + 0.041 = 0.731 k for the cell, against ln 70 = 4.249 k for a random arrangement.

At 900 K, kT = 0.07756 eV. For F3, the 10 largest terms g exp(−ΔE/kT), with ΔE in eV for the cell of 32 atoms above its lowest ordering, and g the number of arrangements that an ordering stands for:
1 × exp(−0.0000/0.07756) = 1
1 × exp(−0.0004/0.07756) = 0.9951
2 × exp(−0.1938/0.07756) = 0.1643
2 × exp(−0.1994/0.07756) = 0.153
2 × exp(−0.2054/0.07756) = 0.1415
2 × exp(−0.2077/0.07756) = 0.1374
2 × exp(−0.2080/0.07756) = 0.1368
2 × exp(−0.2132/0.07756) = 0.128
2 × exp(−0.2160/0.07756) = 0.1235
2 × exp(−0.2194/0.07756) = 0.1182
The other 28 orderings add 1.474.
Z = 4.572, so F = −kT ln Z = -0.1179 eV for the cell, or -3.68 meV/atom. The mean ΔE is 0.1342 eV, so S = ln Z + ⟨ΔE⟩/kT = 1.520 + 1.730 = 3.250 k for the cell, against ln 70 = 4.249 k for a random arrangement.

For F3 against temperature: the mean energy and the free energy of the arrangements (meV/atom above the lowest state, without vibrations), their entropy and heat capacity (k per atom), the lowest ordering's share, and the Warren–Cowley parameters of nearest shared sites (Ge-Au), which are negative where unlike neighbours are commoner than by chance. Where the atoms' sizes differ much, that shell can miss the longer bonds, and since the parameters are normalised by the overall composition they can then pass their usual bounds. An ordering's symmetry copies count as arrangements here. A random arrangement's entropy is 0.133 k per atom.
100 K: E +4.3, F +4.1, S 0.022, C 0.000, lowest 51%, α -0.71
200 K: E +4.3, F +3.9, S 0.022, C 0.000, lowest 51%, α -0.71
300 K: E +4.3, F +3.7, S 0.023, C 0.009, lowest 50%, α -0.71
450 K: E +4.7, F +3.4, S 0.035, C 0.062, lowest 47%, α -0.68
600 K: E +5.9, F +2.7, S 0.060, C 0.109, lowest 39%, α -0.60
750 K: E +7.3, F +1.8, S 0.085, C 0.104, lowest 29%, α -0.50
900 K: E +8.5, F +0.6, S 0.102, C 0.078, lowest 22%, α -0.42
1050 K: E +9.3, F -0.8, S 0.112, C 0.055, lowest 17%, α -0.36
1200 K: E +9.9, F -2.3, S 0.118, C 0.039, lowest 13%, α -0.32
1500 K: E +10.6, F -5.4, S 0.124, C 0.021, lowest 9.1%, α -0.27
1800 K: E +11.1, F -8.7, S 0.127, C 0.013, lowest 6.9%, α -0.24

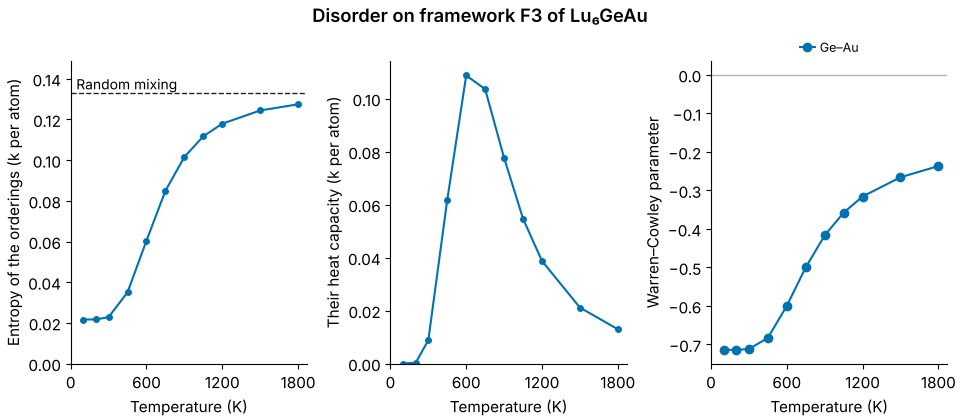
The orderings of framework F3 in equilibrium, without vibrations. Their entropy is 0.023 k per atom at 300 K and 0.102 at 900 K, against 0.133 for random mixing. A negative Warren–Cowley parameter means that unlike neighbours are commoner than by chance.

The lowest ordering of F3:
C2; a 16.285, b 5.889, c 11.197, α 90.0, β 131.2, γ 90.0
Lu 4c 0.585 0.741 0.471
Lu 4c 0.394 0.234 0.313
Lu 4c 0.863 0.048 0.834
Lu 4c 0.469 0.994 0.112
Lu 4c 0.674 0.247 0.450
Lu 4c 0.280 0.733 0.102
Ge 4c 0.459 0.484 0.162
Au 4c 0.796 0.521 0.753
Lu has 11 to 14 neighbours at 2.89–3.84 Å (uncounted ones from 3.30); Ge has 9 neighbours at 2.89–3.30 Å; Au has 9 neighbours at 2.89–3.21 Å.
Volume 25.23 Å³/atom. Energy +4.3 meV/atom.

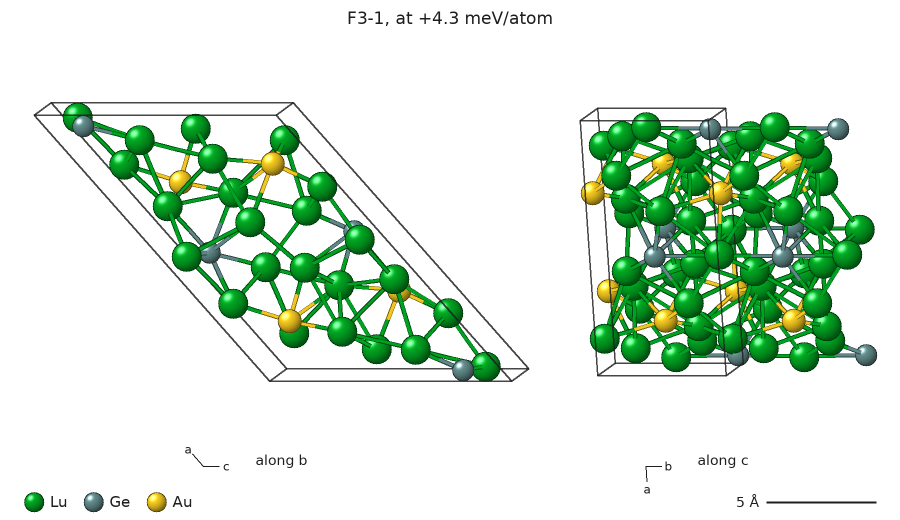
F3-1, at +4.3 meV/atom, seen along b (left) and along c (right), with its conventional cell outlined.

The special quasirandom structure of F3, relaxed:
P1; a 8.844, b 8.853, c 11.741, α 69.8, β 69.4, γ 81.9
Lu 0.522 0.690 0.066
Lu 0.472 0.304 0.181
Lu 0.687 0.471 0.838
Lu 0.298 0.522 0.921
Lu 0.178 0.896 0.972
Lu 0.833 0.116 0.007
Lu 0.893 0.840 0.833
Lu 0.111 0.179 0.187
Lu 0.555 0.881 0.756
Lu 0.463 0.100 0.984
Lu 0.888 0.461 0.038
Lu 0.095 0.548 0.215
Lu 0.519 0.678 0.569
Lu 0.468 0.291 0.681
Lu 0.684 0.469 0.336
Lu 0.294 0.530 0.416
Lu 0.177 0.900 0.466
Lu 0.833 0.113 0.500
Lu 0.898 0.836 0.336
Lu 0.113 0.174 0.686
Lu 0.552 0.886 0.261
Lu 0.464 0.092 0.481
Lu 0.887 0.450 0.541
Lu 0.101 0.548 0.713
Ge 0.250 0.849 0.213
Ge 0.160 0.251 0.406
Ge 0.760 0.162 0.259
Ge 0.160 0.248 0.910
Au 0.756 0.162 0.762
Au 0.851 0.750 0.609
Au 0.248 0.841 0.718
Au 0.846 0.756 0.111
Lu has 12 to 14 neighbours at 2.90–4.00 Å (uncounted ones from 3.89); Ge has 9 neighbours at 2.92–3.25 Å; Au has 9 neighbours at 2.90–3.31 Å.
Volume 25.22 Å³/atom. Energy +13.4 meV/atom.

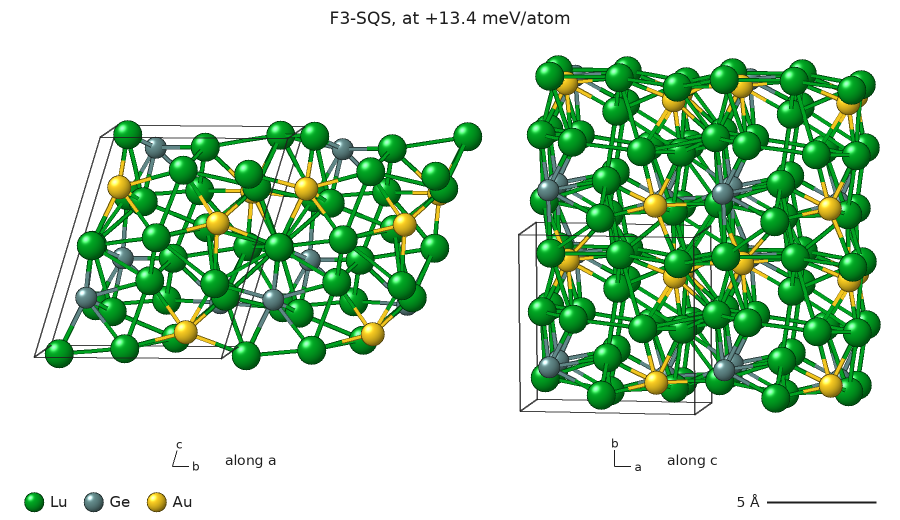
F3-SQS, at +13.4 meV/atom, seen along a (left) and along c (right), with its conventional cell outlined.

## Competing phases

44 phases of these elements were relaxed in the same potential. They are known or predicted structures, some with an element swapped. The lowest mixture of them with the composition Lu6GeAu, by shares of the atoms, with formation energies in eV per atom:
0.3750 of Lu2Au (Pnma), -0.6631
0.3333 of Lu5Ge3 (P63/mcm), -0.8538
0.2917 of Lu (P63/mmc), 0.0000
The mixture's formation energy is -0.5333 and that of the lowest state of Lu6GeAu is -0.4602 eV per atom, so the crystal lies 73.1 meV/atom above the mixture at 0 K, without zero-point energy. At 0 K in this potential, Lu6GeAu is unstable against decomposition into Lu2Au, Lu5Ge3 and Lu. A competing phase that the list lacks would raise that height.

Other phases, with the space group that each started in, its formation energy in eV per atom and its height in meV per atom above that mixture's plane:
Lu (R-3m) 0.017, +17
Lu3Au2 (P4/mbm) -0.722, +73
Lu4Ge3 (I-43d) -0.882, +94
LuAu (Cmcm) -0.879, +116
LuAu (Pnma) -0.875, +120
Lu (Im-3m) 0.122, +122
Lu5Ge4 (Pnma) -0.884, +128
LuAu (Pm-3m) -0.867, +128
Lu2GeAu (Amm2) -0.884, +182
Lu6Ge5 (Ibam) -0.834, +201
Lu11Ge10 (I4/mmm) -0.865, +219
LuGe (Cmcm) -0.865, +274
LuGe (Pnma) -0.858, +281
Lu3Au4 (R-3) -0.841, +296
LuGe (Cmcm) -0.834, +305
LuAu2 (I4/mmm) -0.853, +473
Lu3Ge4 (Cmcm) -0.758, +543
LuGeAu (P63mc) -0.817, +605
LuGeAu (P-6m2) -0.804, +618
LuGeAu (P-62m) -0.798, +624
LuGeAu (F-43m) -0.728, +694
Lu3Ge5 (Fdd2) -0.646, +777
Lu3Ge5 (P-62c) -0.639, +784
LuAu3 (Pmmn) -0.689, +803
LuAu3 (P63/mmc) -0.641, +851
Lu4Ge7 (C2221) -0.592, +857
LuAu3 (Fm-3m) -0.625, +867
LuGe2 (Cmcm) -0.599, +919
LuAu4 (I4/m) -0.577, +1014
Lu3Ge7 (Cmmm) -0.495, +1098
Lu2Ge5 (Pmmn) -0.500, +1126
LuAu5 (Cmmm) -0.411, +1247
LuGe3 (Cmcm) -0.425, +1283
LuAu6 (C2/c) -0.359, +1346
Au (Fm-3m) 0.000, +1989
Au (Immm) 0.000, +1989
Au (P63/mmc) 0.008, +1997
Au (Cmcm) 0.008, +1997
Ge (Fd-3m) 0.000, +2277
Ge (P63/mmc) 0.008, +2284
Ge (P63/mmc) 0.017, +2294

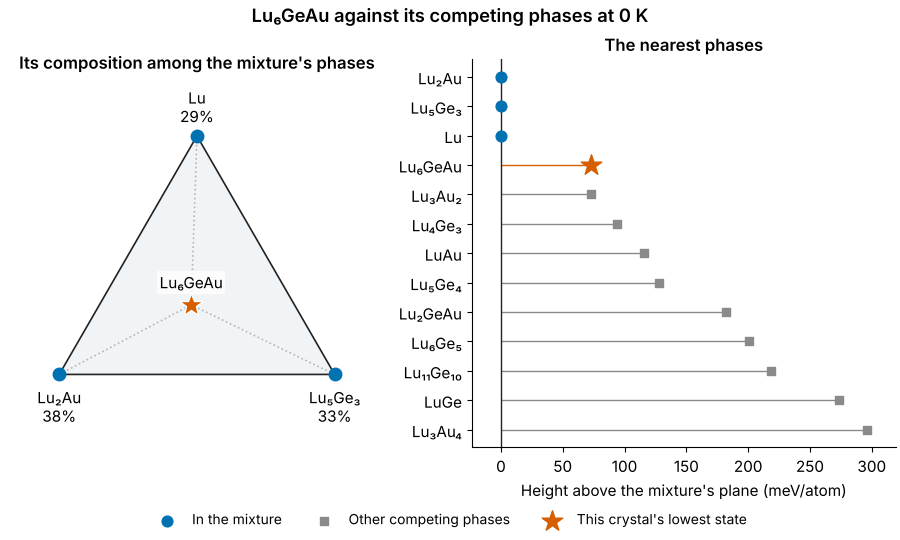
At 0 K the lowest state of Lu6GeAu lies 73.1 meV/atom above the lowest mixture of the competing phases that were tried, which by shares of the atoms is 38% Lu2Au, 33% Lu5Ge3 and 29% Lu. On the right, the lowest form of each nearby phase is set against a plane through the mixture's energies.

## The polymorphs against temperature

A polymorph is one ordered structure, or one framework with all its orderings, and states of nearly the same structure count as one. Its free energy is its static energy, with the free energy of its own orderings if it has any, plus harmonic vibrations, which for a framework are interpolated between those of up to three orderings. The symmetry copies of a framework's lowest ordering don't count as entropy in it. Polymorphs don't mix: at each temperature the crystal takes the one of lowest free energy. The harmonic estimate flatters floppy frameworks, above all when hot, and knows nothing of melting. Orderings are worked out for only a few frameworks at most, so any other polymorph has no entropy of mixing, and its free energy is an upper bound.

The polymorphs in order of free energy at 300 K, with the space group (at a tolerance of its own, so it can differ from the other tables') and the volume in Å³/atom of the lowest state, and the energy in meV per atom above the products: static, and then the free energy at 100, 300, 600 and 900 K:
F1, Pmc21, 25.71: +73.1; +71.3, +67.7, +59.8, +50.6 (orderings of one framework)
F3, C2, 25.23: +77.4; +74.1, +68.7, +59.1, +47.0 (orderings of one framework)
F2, C2, 25.37: +77.1; +74.4, +69.6, +61.6, +52.4 (orderings of one framework)
S152, Cm, 25.59: +84.9; +82.3, +78.0, +71.2, +64.4
S158, Cm, 25.64: +86.6; +84.0, +79.5, +72.5, +65.5
S175, Pmn21, 25.32: +92.6; +88.3, +81.0, +69.7, +58.3 (soft modes, so its free energy is rough)
S169, Cm, 25.60: +89.8; +87.0, +82.3, +74.8, +67.4 (its lowest state is S168)
S166, Cm, 25.64: +89.6; +86.9, +82.4, +75.5, +68.5 (vibrations borrowed from the most alike state)
S170, Cm, 25.62: +90.9; +87.9, +82.9, +75.2, +67.4
S179, P21/m, 25.59: +94.6; +91.3, +85.6, +76.8, +68.0 (vibrations borrowed from the most alike state)
S176, Cm, 25.62: +93.2; +90.5, +85.8, +78.5, +71.2
S177, Cm, 25.48: +93.7; +91.0, +86.6, +79.6, +72.6 (vibrations borrowed from the most alike state)
S181, Cm, 25.57: +94.9; +91.8, +86.7, +78.7, +70.6 (vibrations borrowed from the most alike state)

Would Lu6GeAu split into other compounds? At each temperature in K, its lowest polymorph, that polymorph's free energy in meV per atom above the products', so that it splits where this is positive, and the reaction:
0 (static): S1, +73.1; 3 Lu6GeAu → 3 Lu2Au + Lu5Ge3 + 7 Lu
100: F1, +71.3; 3 Lu6GeAu → 3 Lu2Au + Lu5Ge3 + 7 Lu
200: F1, +69.7; 3 Lu6GeAu → 3 Lu2Au + Lu5Ge3 + 7 Lu
300: F1, +67.7; 3 Lu6GeAu → 3 Lu2Au + Lu5Ge3 + 7 Lu
450: F1, +64.0; 3 Lu6GeAu → 3 Lu2Au + Lu5Ge3 + 7 Lu
600: F3, +59.1; 3 Lu6GeAu → 3 Lu2Au + Lu5Ge3 + 7 Lu
750: F3, +53.2; 3 Lu6GeAu → 3 Lu2Au + Lu5Ge3 + 7 Lu
900: F3, +47.0; 3 Lu6GeAu → 3 Lu2Au + Lu5Ge3 + 7 Lu

In this potential, at 100, 200, 300, 450, 600, 750 and 900 K Lu6GeAu is unstable, and would split into Lu, Lu2Au and Lu5Ge3. The products are the lowest mixture of the competing phases at each temperature, as ordered harmonic solids or ideal gases at 1 bar. There are no liquids, so a temperature at which a gas appears is rough. They form no solid solutions, which flatters a hot crystal. Nothing here says how fast it would split.

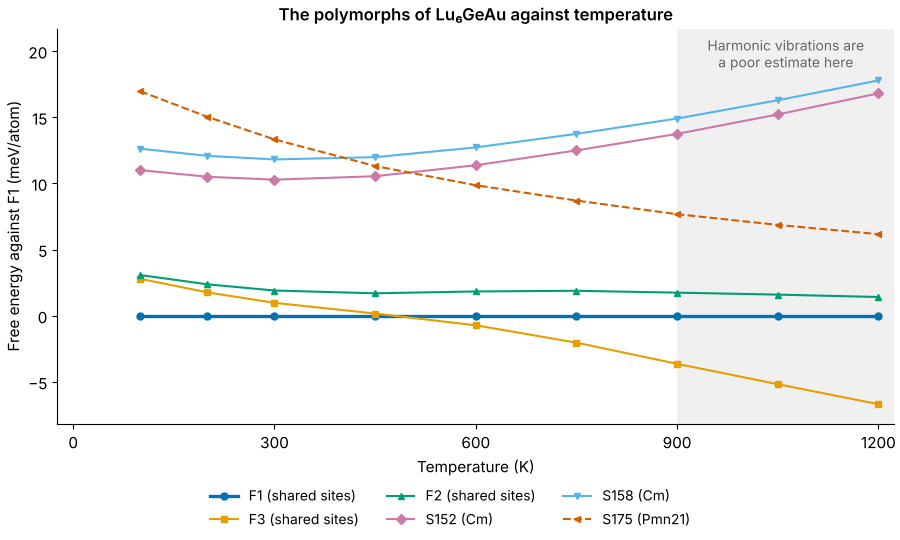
The free energies of the 6 polymorphs that come nearest to the lowest at some temperature up to 900 K, each with harmonic vibrations and any orderings of its own. The lowest is F1 from 100 to 450 K and F3 from 600 to 900 K. The next is F3 at 300 K, 1.0 meV/atom higher, and F1 at 900 K, 3.6 meV/atom higher. Dashed lines are rough: S175 owes much to soft modes, where the harmonic estimate is poor.

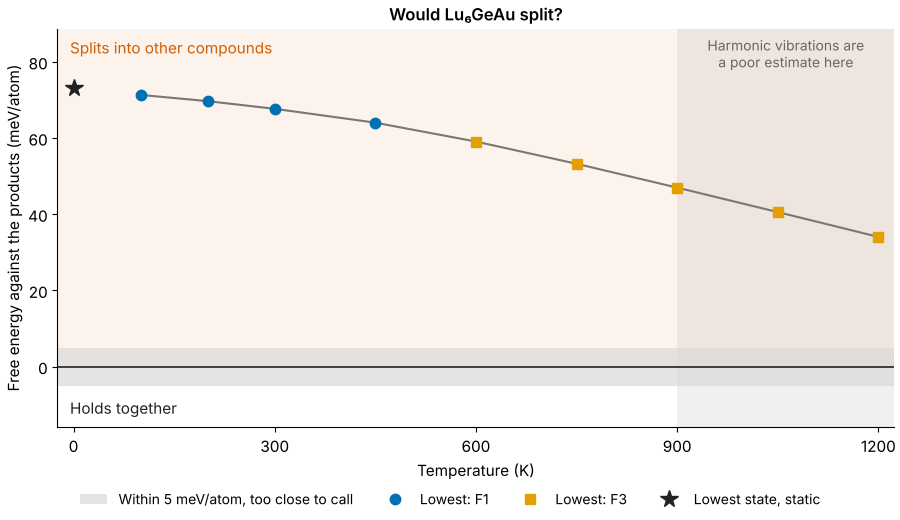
The free energy of the lowest polymorph against the lowest products at each temperature, in the learned potential with harmonic vibrations on both sides. It lies at +67.7 meV/atom at 300 K and +47.0 at 900 K. The products are Lu, Lu2Au and Lu5Ge3 at 300 K, and the same at 900 K. They form no solid solutions, and nothing is allowed to melt.
